# The search for the structures of NaInAgHgO2

The nominal charges in NaInAgHgO2 are Na +1, In +1, Ag +1, Hg +1 and O -2. A search relaxed 38793 starts, in cells of up to 54 atoms, and found 3777 distinct states, numbered from the lowest. These energies come from a learned interatomic potential, not from DFT, and are for static structures at zero pressure. They are in meV per atom above the lowest state. A structure is given by its space group, its conventional cell in Å and degrees, and one atom of each site, with its Wyckoff position and fractional coordinates. Wave vectors and meshes refer to the primitive cell that was calculated, which isn't always the one printed. An atom's neighbours are those within 1.2 times the distance of its nearest, with each distance scaled by the two atoms' covalent radii, and any within the sum of those radii.

## The course of the search

Of the states, 145 lie within 5 meV/atom of the lowest, 818 within 10, 1812 within 25, 2012 within 50 and 2187 within 100. After the first search, 3 more lineages each began from starts of their own, and then all were merged. Before the merger the first search ended at +4.4 meV/atom, and the others at +0.2, +2.3 and +5.3. No start reached the lowest state directly: it came from changing or reordering another, so a lower state may well exist. Within 50 meV/atom of it, starts reached 2009 states, 1515 of them only once and 165 twice. By the Chao1 estimate about 6909 more in that range were missed.

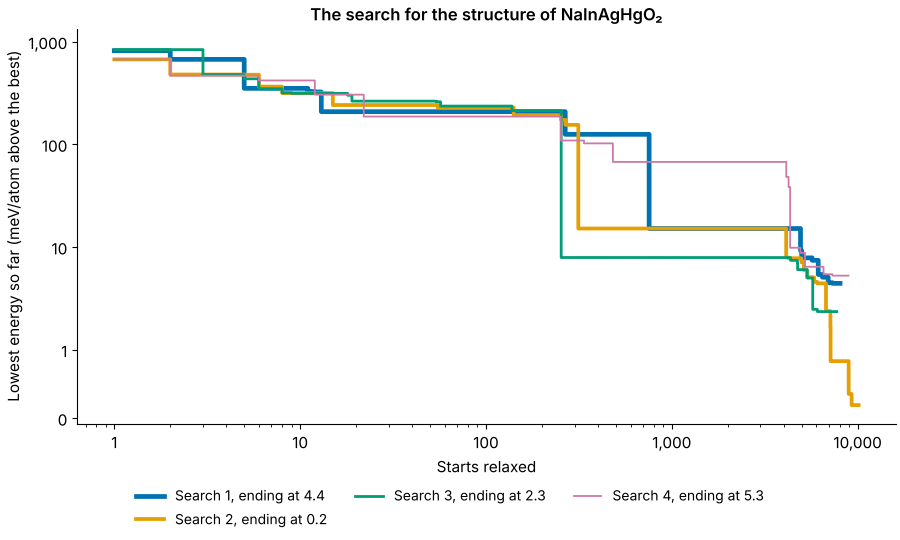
The lowest energy against the number of starts in 4 independent searches, which ended at 4.4, 0.2, 2.3 and 5.3 meV/atom above the lowest state. They were then merged, and 3,960 more starts, not shown, lowered it by 0.1 meV/atom. The energy axis is linear up to 1 meV/atom and logarithmic above.

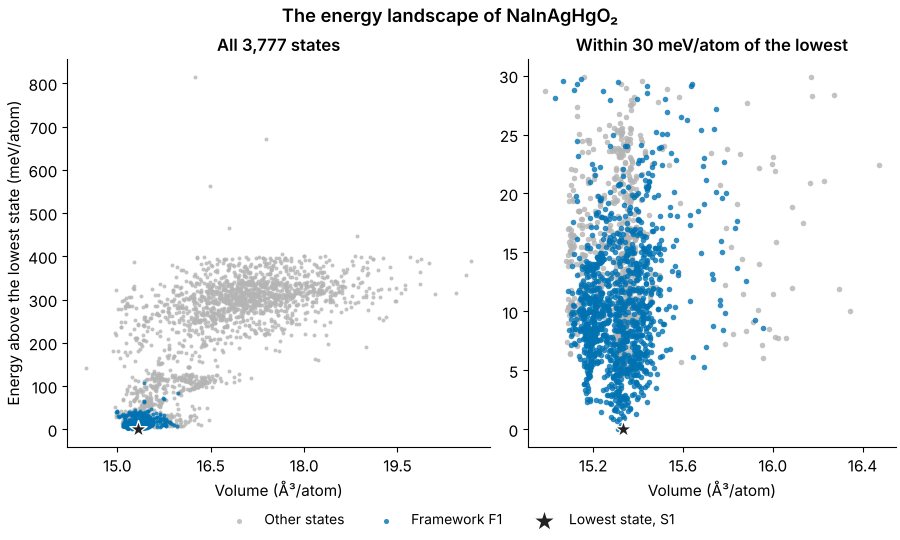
The energy and volume of the 3,777 states that the search relaxed fully, of which 1,872 lie within 30 meV/atom of the lowest. The lowest, S1, has space group Cm and 15.33 Å³/atom. Only the lower starts were followed to the end, so high states are under-counted. A framework's colour marks any state that loosely matches its geometry, in a cell of any size.

## The low-lying structures

S1, with 36 atoms in the cell that was calculated:
Cm; a 16.731, b 3.199, c 21.530, α 90.0, β 106.7, γ 90.0
Na 2a 0.789 0.500 0.007
Na 2a 0.099 0.500 0.264
Na 2a 0.954 0.000 0.008
Na 2a 0.780 0.500 0.264
Na 2a 0.622 0.000 0.007
Na 2a 0.982 0.000 0.752
In 2a 0.782 0.000 0.138
In 2a 0.295 0.500 0.873
In 2a 0.948 0.500 0.142
In 2a 0.963 0.500 0.878
In 2a 0.614 0.500 0.138
In 2a 0.129 0.000 0.875
Ag 2a 0.228 0.000 0.504
Ag 2a 0.299 0.500 0.724
Ag 2a 0.883 0.000 0.530
Ag 2a 0.154 0.000 0.711
Ag 2a 0.183 0.500 0.604
Ag 2a 0.920 0.500 0.430
Hg 2a 0.842 0.500 0.629
Hg 2a 0.955 0.000 0.326
Hg 2a 0.053 0.000 0.516
Hg 2a 0.019 0.500 0.633
Hg 2a 0.770 0.000 0.395
Hg 2a 0.103 0.500 0.409
O 2a 0.873 0.000 0.083
O 2a 0.206 0.500 0.931
O 2a 0.390 0.500 0.821
O 2a 0.854 0.500 0.192
O 2a 0.038 0.500 0.083
O 2a 0.371 0.000 0.931
O 2a 0.051 0.500 0.821
O 2a 0.027 0.000 0.196
O 2a 0.704 0.500 0.082
O 2a 0.040 0.000 0.934
O 2a 0.219 0.000 0.819
O 2a 0.692 0.000 0.197
Na has 3 or 6 O at 2.24–2.45 Å; In has 6 O at 2.15–2.25 Å; Ag has 0 or 1 O at 2.20–2.27 Å; Ag–Ag contacts of 2.74 Å.
Volume 15.33 Å³/atom. Energy 0.0 meV/atom.
By those neighbours, the Na polyhedra share corners and edges with one another and form chains and sheets; the In polyhedra share edges with one another and form sheets; no two Ag share an anion; no two Hg share an anion. All the bonds between cations and anions together form isolated groups and sheets.

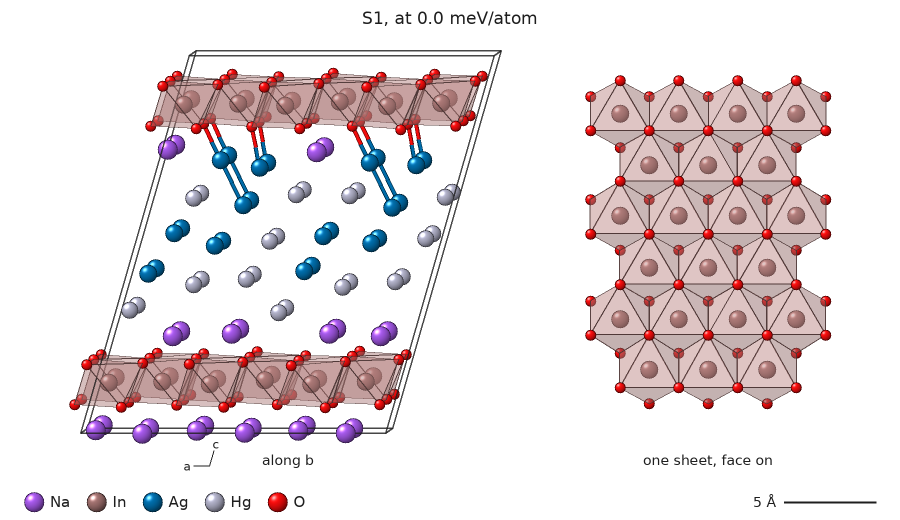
S1, at 0.0 meV/atom, seen along b (left) and as one sheet, face on (right), with its conventional cell outlined. Polyhedra are drawn round In, and the bonds of Na are left out.

S2, with 36 atoms in the cell that was calculated:
Cm; a 16.750, b 3.197, c 21.523, α 90.0, β 107.0, γ 90.0
Na 2a 0.790 0.500 0.007
Na 2a 0.102 0.500 0.265
Na 2a 0.955 0.000 0.009
Na 2a 0.783 0.500 0.265
Na 2a 0.623 0.000 0.007
Na 2a 0.983 0.000 0.751
In 2a 0.783 0.000 0.138
In 2a 0.294 0.500 0.873
In 2a 0.950 0.500 0.142
In 2a 0.963 0.500 0.878
In 2a 0.616 0.500 0.138
In 2a 0.129 0.000 0.876
Ag 2a 0.235 0.000 0.503
Ag 2a 0.300 0.500 0.723
Ag 2a 0.890 0.000 0.531
Ag 2a 0.019 0.500 0.624
Ag 2a 0.189 0.500 0.601
Ag 2a 0.924 0.500 0.430
Hg 2a 0.851 0.500 0.630
Hg 2a 0.959 0.000 0.326
Hg 2a 0.057 0.000 0.518
Hg 2a 0.774 0.000 0.396
Hg 2a 0.106 0.500 0.411
Hg 2a 0.150 0.000 0.706
O 2a 0.875 0.000 0.083
O 2a 0.206 0.500 0.931
O 2a 0.389 0.500 0.821
O 2a 0.856 0.500 0.193
O 2a 0.040 0.500 0.084
O 2a 0.371 0.000 0.931
O 2a 0.051 0.500 0.821
O 2a 0.030 0.000 0.196
O 2a 0.705 0.500 0.082
O 2a 0.039 0.000 0.934
O 2a 0.218 0.000 0.819
O 2a 0.694 0.000 0.198
Na has 3 or 6 O at 2.24–2.49 Å; In has 6 O at 2.14–2.25 Å; Ag has 0 or 1 O at 2.20 Å; Hg has 0 or 1 O at 2.37 Å; Ag–Ag contacts of 2.73 Å.
Volume 15.31 Å³/atom. Energy 0.0 meV/atom.
By those neighbours, the Na polyhedra share corners and edges with one another and form chains and sheets; the In polyhedra share edges with one another and form sheets; no two Ag share an anion; no two Hg share an anion. All the bonds between cations and anions together form isolated groups and sheets.

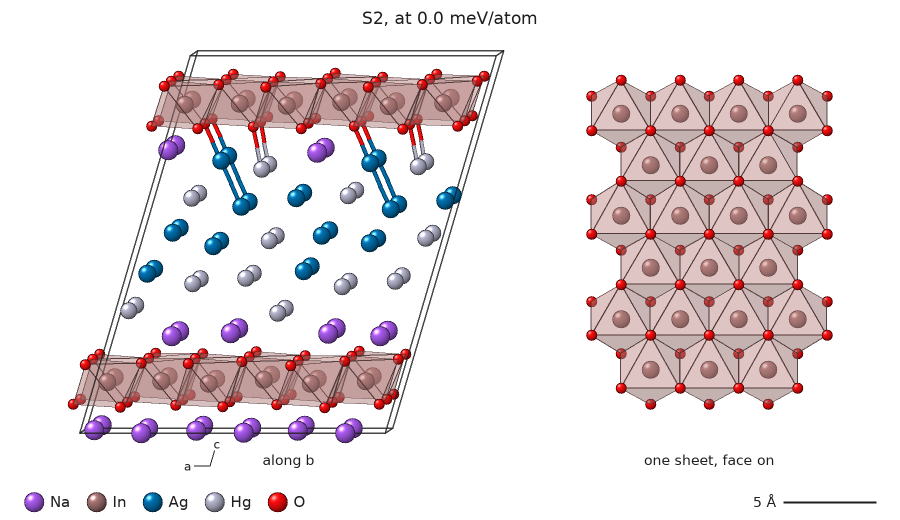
S2, at 0.0 meV/atom, seen along b (left) and as one sheet, face on (right), with its conventional cell outlined. Polyhedra are drawn round In, and the bonds of Na are left out.

S3, with 36 atoms in the cell that was calculated:
Cm; a 16.788, b 3.197, c 21.561, α 90.0, β 107.5, γ 90.0
Na 2a 0.786 0.500 0.008
Na 2a 0.100 0.500 0.267
Na 2a 0.951 0.000 0.010
Na 2a 0.781 0.500 0.265
Na 2a 0.618 0.000 0.008
Na 2a 0.977 0.000 0.752
In 2a 0.780 0.000 0.139
In 2a 0.289 0.500 0.874
In 2a 0.947 0.500 0.143
In 2a 0.956 0.500 0.878
In 2a 0.613 0.500 0.139
In 2a 0.123 0.000 0.877
Ag 2a 0.239 0.000 0.502
Ag 2a 0.293 0.500 0.720
Ag 2a 0.891 0.000 0.530
Ag 2a 0.051 0.000 0.513
Ag 2a 0.021 0.500 0.619
Ag 2a 0.921 0.500 0.428
Hg 2a 0.857 0.500 0.632
Hg 2a 0.959 0.000 0.326
Hg 2a 0.770 0.000 0.394
Hg 2a 0.103 0.500 0.416
Hg 2a 0.141 0.000 0.710
Hg 2a 0.184 0.500 0.595
O 2a 0.871 0.000 0.084
O 2a 0.201 0.500 0.933
O 2a 0.381 0.500 0.820
O 2a 0.854 0.500 0.194
O 2a 0.036 0.500 0.085
O 2a 0.366 0.000 0.932
O 2a 0.045 0.500 0.823
O 2a 0.027 0.000 0.197
O 2a 0.701 0.500 0.083
O 2a 0.033 0.000 0.934
O 2a 0.212 0.000 0.821
O 2a 0.692 0.000 0.199
Na has 3 or 6 O at 2.24–2.50 Å; In has 6 O at 2.14–2.25 Å; Ag has 0 or 1 O at 2.22 Å; Hg has 0 or 1 O at 2.33 Å.
Volume 15.33 Å³/atom. Energy +0.2 meV/atom.
By those neighbours, the Na polyhedra share corners and edges with one another and form chains and sheets; the In polyhedra share edges with one another and form sheets; no two Ag share an anion; no two Hg share an anion. All the bonds between cations and anions together form isolated groups and sheets.

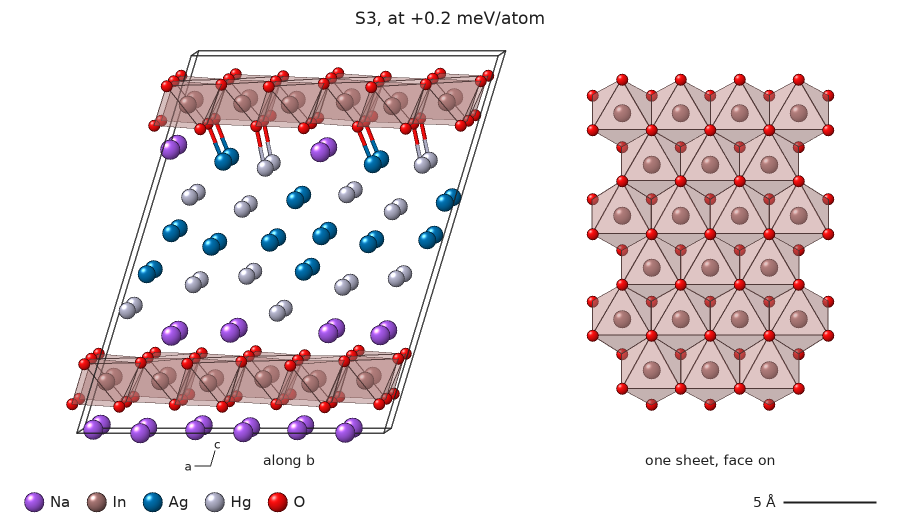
S3, at +0.2 meV/atom, seen along b (left) and as one sheet, face on (right), with its conventional cell outlined. Polyhedra are drawn round In, and the bonds of Na are left out.

S4, with 36 atoms in the cell that was calculated:
Cm; a 16.786, b 3.195, c 20.664, α 90.0, β 95.5, γ 90.0
Na 2a 0.596 0.000 0.009
Na 2a 0.840 0.000 0.267
Na 2a 0.760 0.500 0.010
Na 2a 0.521 0.000 0.266
Na 2a 0.927 0.000 0.009
Na 2a 0.860 0.500 0.751
In 2a 0.720 0.000 0.144
In 2a 0.635 0.500 0.876
In 2a 0.887 0.500 0.140
In 2a 0.801 0.000 0.877
In 2a 0.555 0.500 0.140
In 2a 0.968 0.500 0.880
Ag 2a 0.866 0.500 0.526
Ag 2a 0.508 0.500 0.505
Ag 2a 0.688 0.500 0.512
Ag 2a 0.779 0.000 0.427
Ag 2a 0.543 0.000 0.722
Ag 2a 0.601 0.000 0.600
Hg 2a 0.682 0.500 0.708
Hg 2a 0.777 0.000 0.616
Hg 2a 0.692 0.500 0.325
Hg 2a 0.951 0.000 0.631
Hg 2a 0.917 0.500 0.395
Hg 2a 0.592 0.000 0.415
O 2a 0.825 0.000 0.086
O 2a 0.531 0.500 0.935
O 2a 0.741 0.500 0.819
O 2a 0.785 0.500 0.198
O 2a 0.990 0.500 0.084
O 2a 0.697 0.000 0.932
O 2a 0.905 0.000 0.823
O 2a 0.950 0.000 0.200
O 2a 0.660 0.500 0.085
O 2a 0.862 0.500 0.934
O 2a 0.571 0.000 0.826
O 2a 0.613 0.000 0.195
Na has 3 or 6 O at 2.24–2.55 Å; In has 6 O at 2.13–2.25 Å; Ag has 0 or 1 O at 2.15 Å; Hg has 0 or 1 O at 2.41 Å.
Volume 15.32 Å³/atom. Energy +0.4 meV/atom.
By those neighbours, the Na polyhedra share corners and edges with one another and form chains and sheets; the In polyhedra share edges with one another and form sheets; no two Ag share an anion; no two Hg share an anion. All the bonds between cations and anions together form isolated groups and sheets.

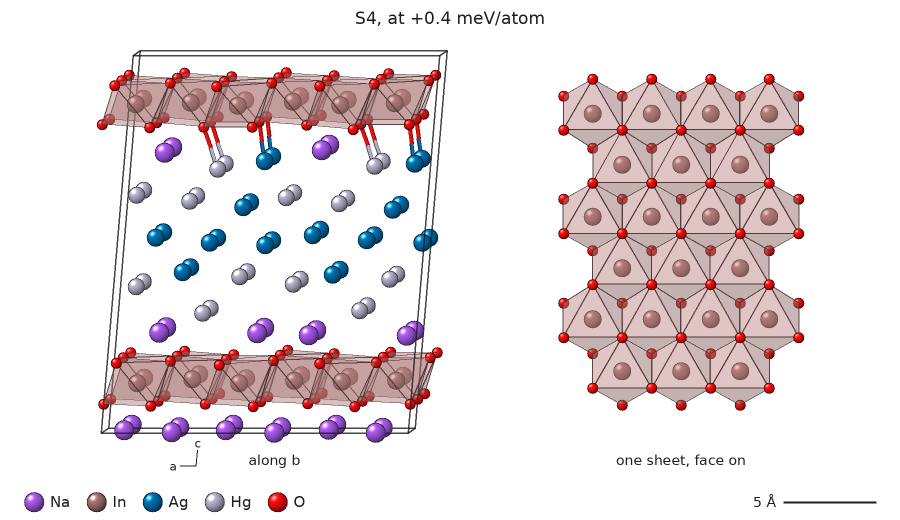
S4, at +0.4 meV/atom, seen along b (left) and as one sheet, face on (right), with its conventional cell outlined. Polyhedra are drawn round In, and the bonds of Na are left out.

S5, with 36 atoms in the cell that was calculated:
P1; a 3.196, b 8.539, c 20.719, α 83.5, β 85.7, γ 79.2
Na 0.727 0.537 0.009
Na 0.418 0.903 0.267
Na 0.062 0.865 0.010
Na 0.736 0.265 0.266
Na 0.395 0.201 0.009
Na 0.029 0.187 0.751
In 0.236 0.392 0.140
In 0.222 0.679 0.875
In 0.569 0.720 0.144
In 0.554 0.011 0.879
In 0.903 0.058 0.140
In 0.887 0.345 0.878
Ag 0.780 0.928 0.504
Ag 0.211 0.851 0.722
Ag 0.127 0.213 0.527
Ag 0.957 0.563 0.514
Ag 0.325 0.742 0.599
Ag 0.590 0.385 0.428
Hg 0.493 0.386 0.620
Hg 0.055 0.559 0.325
Hg 0.243 0.110 0.395
Hg 0.409 0.756 0.416
Hg 0.856 0.574 0.708
Hg 0.664 0.037 0.629
O 0.144 0.629 0.085
O 0.311 0.444 0.933
O 0.128 0.920 0.822
O 0.663 0.483 0.195
O 0.479 0.958 0.086
O 0.646 0.774 0.932
O 0.465 0.244 0.823
O 0.990 0.826 0.198
O 0.814 0.291 0.084
O 0.978 0.108 0.935
O 0.798 0.579 0.821
O 0.325 0.154 0.200
Na has 3 or 6 O at 2.24–2.55 Å; In has 6 O at 2.15–2.25 Å; Ag has 0 or 1 O at 2.20 Å; Hg has 0 or 1 O at 2.35 Å.
Volume 15.31 Å³/atom. Energy +0.7 meV/atom.
By those neighbours, the Na polyhedra share corners and edges with one another and form chains and sheets; the In polyhedra share edges with one another and form sheets; no two Ag share an anion; no two Hg share an anion. All the bonds between cations and anions together form isolated groups and sheets.

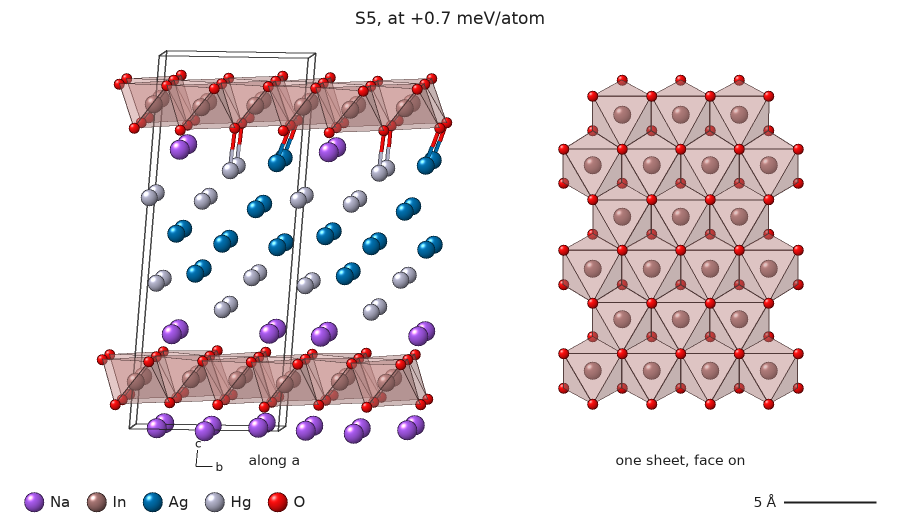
S5, at +0.7 meV/atom, seen along a (left) and as one sheet, face on (right), with its conventional cell outlined. Polyhedra are drawn round In, and the bonds of Na are left out.

S6, with 36 atoms in the cell that was calculated:
P1; a 3.196, b 8.553, c 20.616, α 84.8, β 89.9, γ 79.2
Na 0.426 0.174 0.992
Na 0.184 0.663 0.733
Na 0.761 0.504 0.991
Na 0.506 0.022 0.734
Na 0.095 0.836 0.992
Na 0.659 0.701 0.248
In 0.304 0.421 0.856
In 0.884 0.254 0.125
In 0.637 0.757 0.860
In 0.219 0.585 0.124
In 0.970 0.091 0.861
In 0.551 0.920 0.121
Ag 0.652 0.708 0.472
Ag 0.828 0.357 0.289
Ag 0.010 0.991 0.494
Ag 0.824 0.363 0.490
Ag 0.235 0.542 0.574
Ag 0.469 0.075 0.279
Hg 0.239 0.535 0.378
Hg 0.824 0.364 0.676
Hg 0.068 0.877 0.366
Hg 0.600 0.815 0.604
Hg 0.412 0.189 0.400
Hg 0.422 0.164 0.586
O 0.198 0.632 0.914
O 0.989 0.045 0.066
O 0.778 0.465 0.182
O 0.739 0.552 0.802
O 0.533 0.963 0.916
O 0.323 0.377 0.068
O 0.113 0.795 0.177
O 0.075 0.881 0.800
O 0.863 0.302 0.915
O 0.658 0.707 0.066
O 0.446 0.127 0.175
O 0.412 0.209 0.805
Na has 3 or 6 O at 2.24–2.51 Å; In has 6 O at 2.14–2.25 Å; Ag has 0 or 1 O at 2.13–2.32 Å; Hg has 0 or 3 O at 3.16–3.29 Å.
Volume 15.31 Å³/atom. Energy +0.8 meV/atom.
By those neighbours, the Na polyhedra share corners and edges with one another and form chains and sheets; the In polyhedra share edges with one another and form sheets; no two Ag share an anion; the Hg polyhedra share corners with one another and form isolated groups and chains. All the bonds between cations and anions together form isolated groups and sheets.

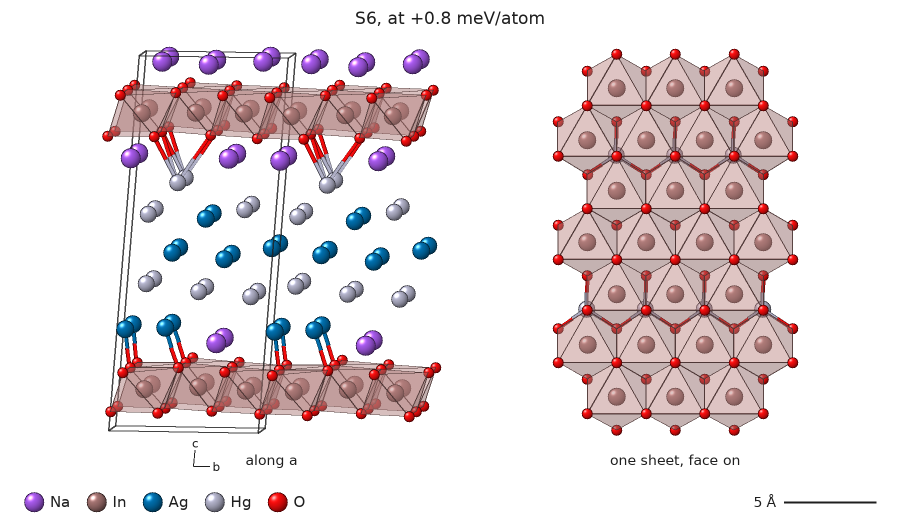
S6, at +0.8 meV/atom, seen along a (left) and as one sheet, face on (right), with its conventional cell outlined. Polyhedra are drawn round In, and the bonds of Na are left out.

S7, with 36 atoms in the cell that was calculated:
P1; a 3.197, b 8.547, c 20.679, α 83.4, β 85.6, γ 79.2
Na 0.717 0.567 0.008
Na 0.404 0.933 0.267
Na 0.052 0.895 0.010
Na 0.726 0.293 0.266
Na 0.385 0.231 0.008
Na 0.023 0.210 0.752
In 0.224 0.422 0.139
In 0.213 0.709 0.874
In 0.558 0.750 0.144
In 0.544 0.041 0.879
In 0.891 0.087 0.140
In 0.878 0.377 0.876
Ag 0.777 0.958 0.505
Ag 0.212 0.869 0.723
Ag 0.123 0.242 0.528
Ag 0.959 0.586 0.513
Ag 0.857 0.588 0.712
Ag 0.589 0.410 0.428
Hg 0.657 0.068 0.632
Hg 0.051 0.588 0.325
Hg 0.489 0.412 0.626
Hg 0.242 0.138 0.396
Hg 0.408 0.786 0.415
Hg 0.328 0.760 0.601
O 0.133 0.659 0.085
O 0.301 0.474 0.932
O 0.119 0.950 0.821
O 0.651 0.512 0.195
O 0.468 0.988 0.085
O 0.636 0.804 0.932
O 0.456 0.274 0.822
O 0.978 0.855 0.198
O 0.802 0.321 0.084
O 0.968 0.139 0.934
O 0.789 0.611 0.820
O 0.313 0.183 0.200
Na has 3 or 6 O at 2.24–2.49 Å; In has 6 O at 2.15–2.25 Å; Ag has 0 or 1 O at 2.20–2.26 Å.
Volume 15.29 Å³/atom. Energy +0.9 meV/atom.
By those neighbours, the Na polyhedra share corners and edges with one another and form chains and sheets; the In polyhedra share edges with one another and form sheets; no two Ag share an anion; no two Hg share an anion. All the bonds between cations and anions together form isolated groups and sheets.

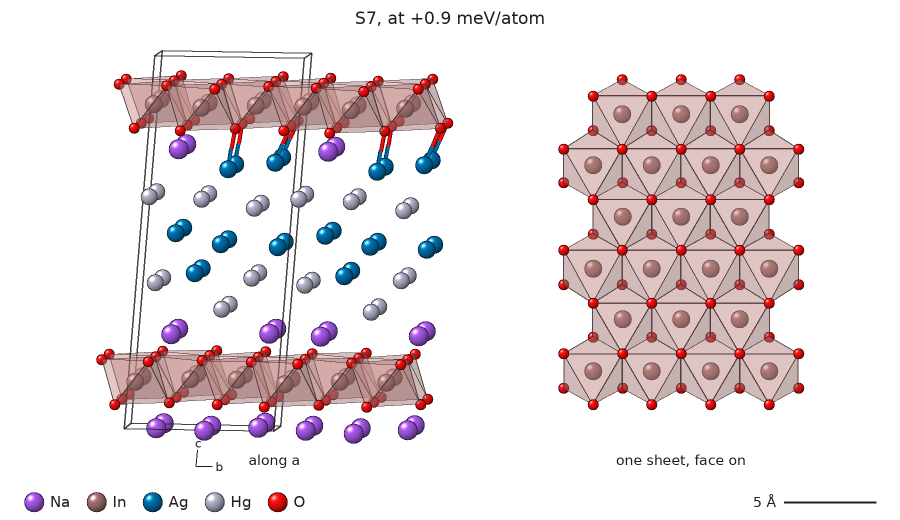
S7, at +0.9 meV/atom, seen along a (left) and as one sheet, face on (right), with its conventional cell outlined. Polyhedra are drawn round In, and the bonds of Na are left out.

S8, with 36 atoms in the cell that was calculated:
P1; a 3.199, b 8.550, c 20.644, α 84.6, β 90.0, γ 79.2
Na 0.608 0.836 0.013
Na 0.852 0.346 0.271
Na 0.273 0.506 0.014
Na 0.532 0.985 0.270
Na 0.938 0.175 0.013
Na 0.374 0.306 0.755
In 0.731 0.588 0.148
In 0.148 0.756 0.880
In 0.399 0.253 0.144
In 0.813 0.427 0.879
In 0.066 0.918 0.143
In 0.480 0.093 0.884
Ag 0.382 0.292 0.530
Ag 0.206 0.645 0.710
Ag 0.025 0.007 0.510
Ag 0.208 0.642 0.515
Ag 0.798 0.461 0.431
Ag 0.622 0.813 0.602
Hg 0.791 0.475 0.624
Hg 0.208 0.642 0.331
Hg 0.963 0.131 0.634
Hg 0.433 0.190 0.399
Hg 0.567 0.923 0.723
Hg 0.608 0.841 0.420
O 0.837 0.378 0.089
O 0.044 0.965 0.938
O 0.253 0.548 0.822
O 0.297 0.456 0.202
O 0.502 0.047 0.088
O 0.709 0.634 0.936
O 0.918 0.216 0.827
O 0.961 0.127 0.204
O 0.172 0.707 0.088
O 0.374 0.304 0.937
O 0.584 0.886 0.829
O 0.624 0.801 0.198
Na has 3 or 6 O at 2.24–2.57 Å; In has 6 O at 2.15–2.25 Å; Ag has 0 or 1 O at 2.37 Å; Hg has 0 or 1 O at 2.19 Å.
Volume 15.34 Å³/atom. Energy +1.0 meV/atom.
By those neighbours, the Na polyhedra share corners and edges with one another and form chains and sheets; the In polyhedra share edges with one another and form sheets; no two Ag share an anion; no two Hg share an anion. All the bonds between cations and anions together form isolated groups and sheets.

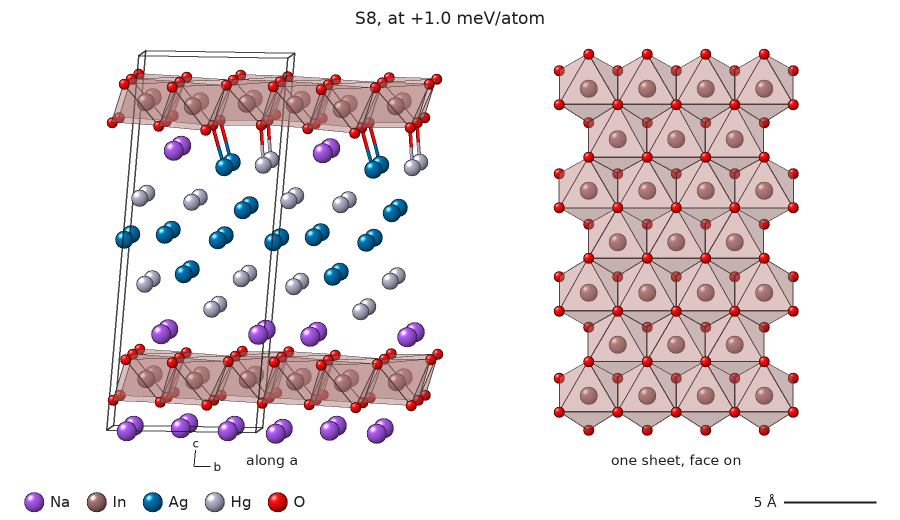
S8, at +1.0 meV/atom, seen along a (left) and as one sheet, face on (right), with its conventional cell outlined. Polyhedra are drawn round In, and the bonds of Na are left out.

S9, with 36 atoms in the cell that was calculated:
P1; a 3.195, b 8.540, c 20.545, α 87.4, β 89.9, γ 79.2
Na 0.681 0.581 0.992
Na 0.119 0.708 0.735
Na 0.015 0.913 0.993
Na 0.438 0.071 0.735
Na 0.346 0.251 0.992
Na 0.899 0.141 0.251
In 0.231 0.483 0.858
In 0.131 0.678 0.127
In 0.563 0.819 0.862
In 0.464 0.012 0.123
In 0.896 0.153 0.862
In 0.797 0.346 0.125
Ag 0.573 0.796 0.503
Ag 0.071 0.798 0.281
Ag 0.924 0.093 0.476
Ag 0.149 0.645 0.404
Ag 0.168 0.605 0.591
Ag 0.359 0.224 0.579
Hg 0.498 0.944 0.376
Hg 0.773 0.396 0.674
Hg 0.326 0.289 0.377
Hg 0.001 0.940 0.606
Hg 0.712 0.517 0.294
Hg 0.751 0.440 0.493
O 0.122 0.701 0.917
O 0.238 0.464 0.069
O 0.020 0.900 0.181
O 0.669 0.608 0.804
O 0.456 0.032 0.918
O 0.573 0.794 0.070
O 0.357 0.225 0.179
O 0.005 0.936 0.802
O 0.787 0.370 0.917
O 0.906 0.129 0.067
O 0.690 0.559 0.181
O 0.341 0.264 0.807
Na has 3 or 6 O at 2.24–2.54 Å; In has 6 O at 2.15–2.25 Å; Ag has 0 or 1 O at 2.20 Å; Hg has 0 or 1 O at 2.34 Å.
Volume 15.28 Å³/atom. Energy +1.0 meV/atom.
By those neighbours, the Na polyhedra share corners and edges with one another and form chains and sheets; the In polyhedra share edges with one another and form sheets; no two Ag share an anion; no two Hg share an anion. All the bonds between cations and anions together form isolated groups and sheets.

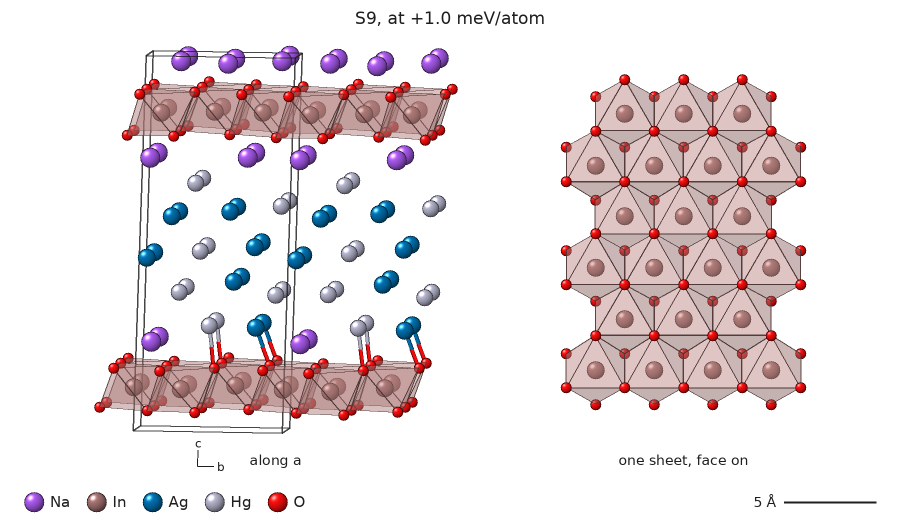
S9, at +1.0 meV/atom, seen along a (left) and as one sheet, face on (right), with its conventional cell outlined. Polyhedra are drawn round In, and the bonds of Na are left out.

S10, with 36 atoms in the cell that was calculated:
Cm; a 16.745, b 3.194, c 20.659, α 90.0, β 92.5, γ 90.0
Na 2a 0.294 0.000 0.010
Na 2a 0.356 0.500 0.266
Na 2a 0.459 0.500 0.009
Na 2a 0.038 0.500 0.265
Na 2a 0.129 0.500 0.010
Na 2a 0.076 0.000 0.752
In 2a 0.244 0.500 0.143
In 2a 0.342 0.500 0.875
In 2a 0.412 0.000 0.139
In 2a 0.010 0.500 0.880
In 2a 0.079 0.000 0.139
In 2a 0.177 0.000 0.877
Ag 2a 0.477 0.000 0.627
Ag 2a 0.048 0.000 0.530
Ag 2a 0.114 0.500 0.427
Ag 2a 0.307 0.500 0.412
Ag 2a 0.256 0.000 0.711
Ag 2a 0.316 0.500 0.603
Hg 2a 0.401 0.500 0.719
Hg 2a 0.147 0.500 0.631
Hg 2a 0.200 0.000 0.332
Hg 2a 0.220 0.000 0.511
Hg 2a 0.400 0.000 0.505
Hg 2a 0.475 0.500 0.391
O 2a 0.353 0.500 0.085
O 2a 0.235 0.500 0.933
O 2a 0.453 0.500 0.822
O 2a 0.307 0.000 0.197
O 2a 0.019 0.500 0.083
O 2a 0.400 0.000 0.932
O 2a 0.115 0.500 0.823
O 2a 0.471 0.500 0.199
O 2a 0.188 0.000 0.084
O 2a 0.068 0.000 0.935
O 2a 0.283 0.000 0.821
O 2a 0.135 0.500 0.194
Na has 3 or 6 O at 2.23–2.57 Å; In has 6 O at 2.14–2.24 Å; Ag has 0 or 1 O at 2.29 Å; Hg has 0 or 1 O at 2.25 Å.
Volume 15.33 Å³/atom. Energy +1.2 meV/atom.
By those neighbours, the Na polyhedra share corners and edges with one another and form chains and sheets; the In polyhedra share edges with one another and form sheets; no two Ag share an anion; no two Hg share an anion. All the bonds between cations and anions together form isolated groups and sheets.

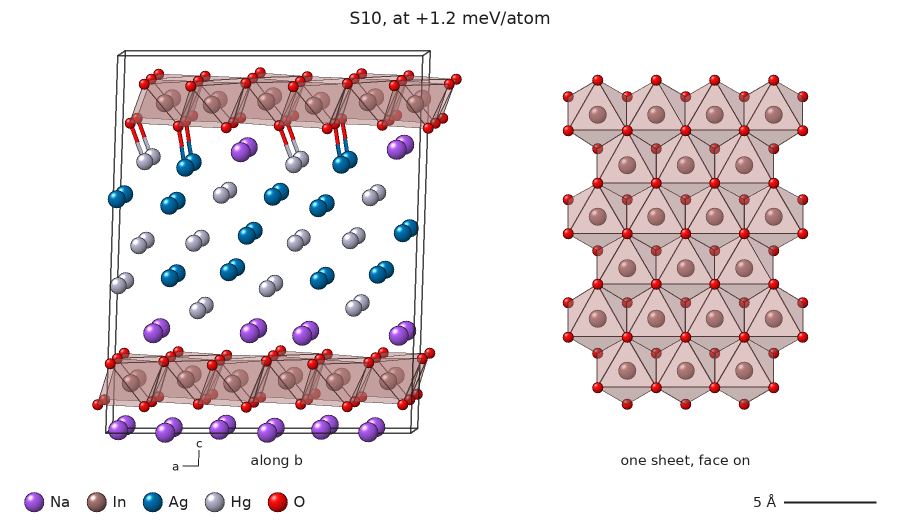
S10, at +1.2 meV/atom, seen along b (left) and as one sheet, face on (right), with its conventional cell outlined. Polyhedra are drawn round In, and the bonds of Na are left out.

S11, with 36 atoms in the cell that was calculated:
P1; a 3.197, b 8.538, c 20.958, α 99.5, β 90.0, γ 100.8
Na 0.706 0.460 0.001
Na 0.102 0.254 0.745
Na 0.040 0.129 0.002
Na 0.420 0.891 0.745
Na 0.371 0.790 0.001
Na 0.967 0.981 0.257
In 0.234 0.517 0.867
In 0.179 0.406 0.136
In 0.567 0.183 0.871
In 0.510 0.069 0.130
In 0.900 0.849 0.872
In 0.844 0.735 0.133
Ag 0.688 0.433 0.500
Ag 0.506 0.068 0.506
Ag 0.860 0.776 0.487
Ag 0.307 0.669 0.585
Ag 0.788 0.632 0.298
Ag 0.246 0.550 0.406
Hg 0.144 0.343 0.291
Hg 0.069 0.196 0.408
Hg 0.751 0.557 0.685
Hg 0.411 0.875 0.378
Hg 0.122 0.299 0.595
Hg 0.956 0.965 0.617
O 0.135 0.318 0.926
O 0.277 0.601 0.077
O 0.075 0.198 0.189
O 0.663 0.376 0.814
O 0.470 0.987 0.927
O 0.611 0.271 0.079
O 0.414 0.875 0.187
O 0.999 0.047 0.812
O 0.800 0.648 0.926
O 0.943 0.935 0.075
O 0.746 0.540 0.189
O 0.336 0.721 0.817
Na has 3 or 6 O at 2.24–2.50 Å; In has 6 O at 2.14–2.25 Å; Ag has 0 or 1 O at 2.28 Å; Hg has 0 or 1 O at 2.28 Å.
Volume 15.39 Å³/atom. Energy +1.3 meV/atom.
By those neighbours, the Na polyhedra share corners and edges with one another and form chains and sheets; the In polyhedra share edges with one another and form sheets; no two Ag share an anion; no two Hg share an anion. All the bonds between cations and anions together form isolated groups and sheets.

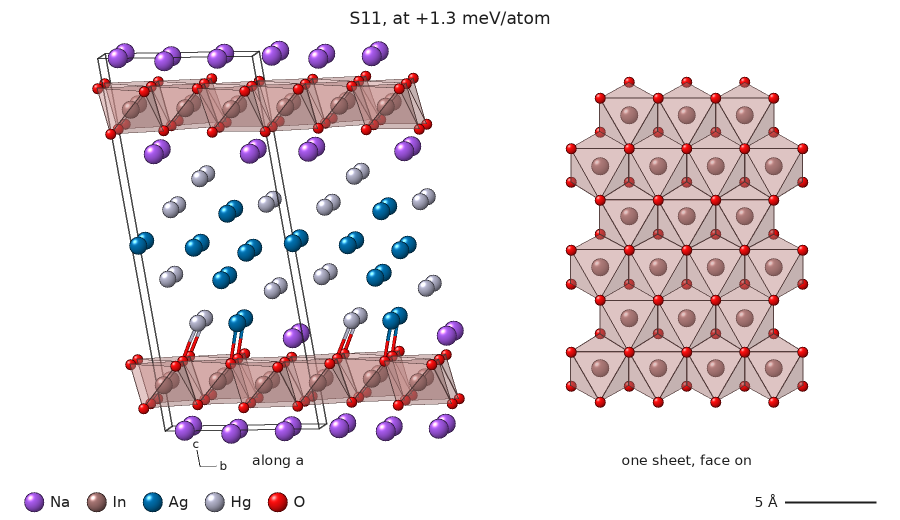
S11, at +1.3 meV/atom, seen along a (left) and as one sheet, face on (right), with its conventional cell outlined. Polyhedra are drawn round In, and the bonds of Na are left out.

S12, with 36 atoms in the cell that was calculated:
Cm; a 16.733, b 3.200, c 20.661, α 90.0, β 94.3, γ 90.0
Na 2a 0.229 0.500 0.006
Na 2a 0.304 0.000 0.265
Na 2a 0.395 0.000 0.005
Na 2a 0.483 0.500 0.261
Na 2a 0.064 0.000 0.005
Na 2a 0.331 0.500 0.749
In 2a 0.185 0.000 0.140
In 2a 0.272 0.000 0.873
In 2a 0.352 0.500 0.137
In 2a 0.440 0.500 0.876
In 2a 0.020 0.500 0.135
In 2a 0.107 0.500 0.872
Ag 2a 0.163 0.500 0.511
Ag 2a 0.160 0.500 0.707
Ag 2a 0.344 0.500 0.527
Ag 2a 0.073 0.000 0.411
Ag 2a 0.018 0.000 0.720
Ag 2a 0.080 0.000 0.602
Hg 2a 0.251 0.000 0.618
Hg 2a 0.144 0.500 0.315
Hg 2a 0.489 0.000 0.501
Hg 2a 0.426 0.000 0.632
Hg 2a 0.254 0.000 0.425
Hg 2a 0.399 0.500 0.387
O 2a 0.291 0.000 0.083
O 2a 0.168 0.000 0.929
O 2a 0.213 0.500 0.815
O 2a 0.249 0.500 0.196
O 2a 0.457 0.500 0.080
O 2a 0.332 0.500 0.931
O 2a 0.378 0.000 0.820
O 2a 0.414 0.000 0.196
O 2a 0.127 0.500 0.081
O 2a 0.001 0.500 0.932
O 2a 0.045 0.000 0.823
O 2a 0.077 0.000 0.191
Na has 3 or 6 O at 2.23–2.49 Å; In has 6 O at 2.13–2.25 Å; Ag has 0 or 1 O at 2.13–2.34 Å; Hg has 0 or 3 O at 3.14–3.17 Å; Ag–Ag contacts of 2.72 Å.
Volume 15.32 Å³/atom. Energy +1.4 meV/atom.
By those neighbours, the Na polyhedra share corners and edges with one another and form chains and sheets; the In polyhedra share edges with one another and form sheets; no two Ag share an anion; the Hg polyhedra share corners with one another and form isolated groups and chains. All the bonds between cations and anions together form isolated groups and sheets.

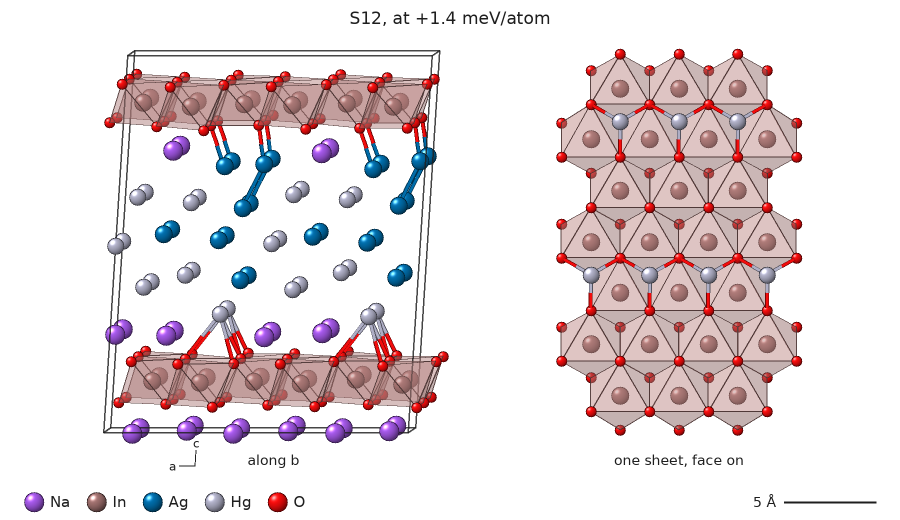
S12, at +1.4 meV/atom, seen along b (left) and as one sheet, face on (right), with its conventional cell outlined. Polyhedra are drawn round In, and the bonds of Na are left out.

S13, with 36 atoms in the cell that was calculated:
P1; a 3.197, b 8.551, c 20.498, α 92.8, β 93.5, γ 100.8
Na 0.265 0.514 0.009
Na 0.936 0.656 0.271
Na 0.931 0.846 0.009
Na 0.593 0.997 0.269
Na 0.601 0.184 0.010
Na 0.936 0.055 0.752
In 0.772 0.423 0.146
In 0.759 0.606 0.875
In 0.436 0.756 0.141
In 0.429 0.940 0.880
In 0.107 0.091 0.143
In 0.094 0.274 0.877
Ag 0.157 0.686 0.502
Ag 0.753 0.704 0.724
Ag 0.817 0.988 0.529
Ag 0.540 0.487 0.413
Ag 0.107 0.423 0.711
Ag 0.627 0.544 0.604
Hg 0.287 0.847 0.629
Hg 0.954 0.331 0.316
Hg 0.992 0.338 0.514
Hg 0.463 0.200 0.631
Hg 0.661 0.815 0.397
Hg 0.327 0.117 0.417
O 0.855 0.636 0.086
O 0.676 0.394 0.934
O 0.850 0.827 0.823
O 0.356 0.549 0.200
O 0.523 0.970 0.087
O 0.341 0.724 0.934
O 0.511 0.149 0.823
O 0.017 0.875 0.201
O 0.193 0.305 0.088
O 0.011 0.061 0.937
O 0.179 0.486 0.821
O 0.691 0.205 0.200
Na has 3 or 6 O at 2.28–2.48 Å; In has 6 O at 2.16–2.23 Å; Ag has 0 or 1 O at 2.21–2.29 Å; Hg has 0 or 1 O at 2.58 Å; Ag–Ag contacts of 2.73 Å.
Volume 15.23 Å³/atom. Energy +1.4 meV/atom.
By those neighbours, the Na polyhedra share corners and edges with one another and form chains and sheets; the In polyhedra share edges with one another and form sheets; no two Ag share an anion; no two Hg share an anion. All the bonds between cations and anions together form isolated groups and sheets.

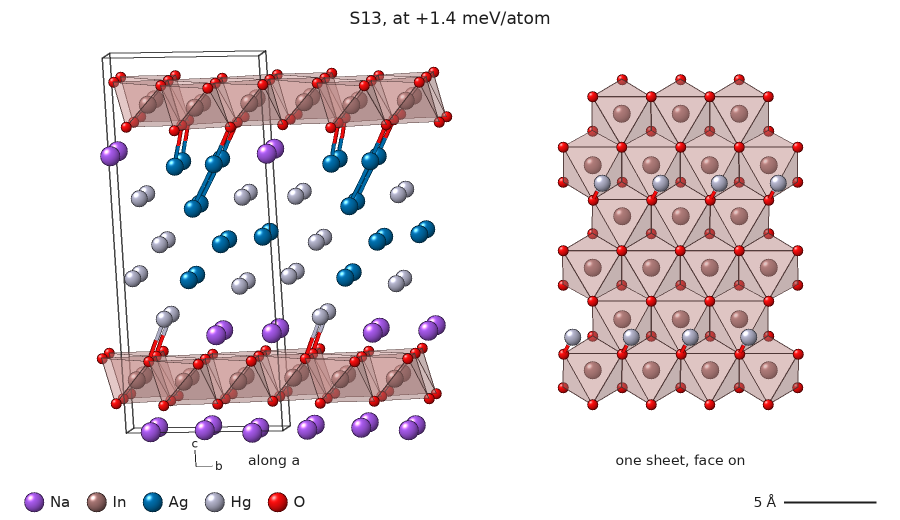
S13, at +1.4 meV/atom, seen along a (left) and as one sheet, face on (right), with its conventional cell outlined. Polyhedra are drawn round In, and the bonds of Na are left out.

S14, with 36 atoms in the cell that was calculated:
Cm; a 16.722, b 3.196, c 20.633, α 90.0, β 92.2, γ 90.0
Na 2a 0.297 0.000 0.010
Na 2a 0.358 0.500 0.266
Na 2a 0.463 0.500 0.009
Na 2a 0.040 0.500 0.266
Na 2a 0.133 0.500 0.010
Na 2a 0.073 0.000 0.754
In 2a 0.247 0.500 0.144
In 2a 0.347 0.500 0.875
In 2a 0.415 0.000 0.140
In 2a 0.014 0.500 0.880
In 2a 0.082 0.000 0.140
In 2a 0.181 0.000 0.877
Ag 2a 0.399 0.500 0.726
Ag 2a 0.049 0.000 0.530
Ag 2a 0.306 0.500 0.412
Ag 2a 0.257 0.000 0.713
Ag 2a 0.319 0.500 0.607
Ag 2a 0.116 0.500 0.427
Hg 2a 0.400 0.000 0.504
Hg 2a 0.476 0.000 0.633
Hg 2a 0.202 0.000 0.331
Hg 2a 0.220 0.000 0.513
Hg 2a 0.150 0.500 0.632
Hg 2a 0.476 0.500 0.391
O 2a 0.356 0.500 0.085
O 2a 0.239 0.500 0.933
O 2a 0.458 0.500 0.823
O 2a 0.309 0.000 0.198
O 2a 0.022 0.500 0.084
O 2a 0.404 0.000 0.933
O 2a 0.120 0.500 0.823
O 2a 0.473 0.500 0.200
O 2a 0.191 0.000 0.085
O 2a 0.072 0.000 0.936
O 2a 0.289 0.000 0.821
O 2a 0.138 0.500 0.195
Na has 3 or 6 O at 2.23–2.45 Å; In has 6 O at 2.15–2.24 Å; Ag has 0 or 1 O at 2.20–2.26 Å; Ag–Ag contacts of 2.74 Å.
Volume 15.30 Å³/atom. Energy +1.5 meV/atom.
By those neighbours, the Na polyhedra share corners and edges with one another and form chains and sheets; the In polyhedra share edges with one another and form sheets; no two Ag share an anion; no two Hg share an anion. All the bonds between cations and anions together form isolated groups and sheets.

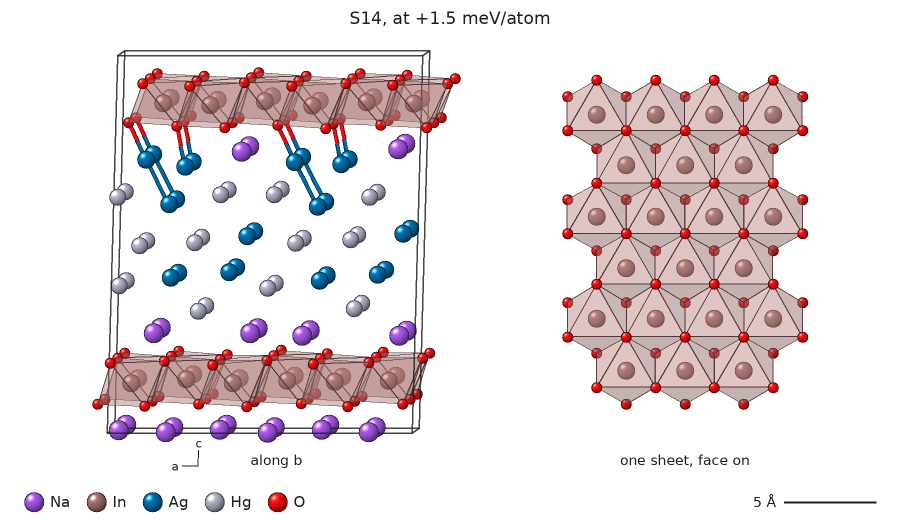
S14, at +1.5 meV/atom, seen along b (left) and as one sheet, face on (right), with its conventional cell outlined. Polyhedra are drawn round In, and the bonds of Na are left out.

S15, with 36 atoms in the cell that was calculated:
Cm; a 16.732, b 3.206, c 20.672, α 90.0, β 94.3, γ 90.0
Na 2a 0.162 0.500 0.011
Na 2a 0.402 0.500 0.271
Na 2a 0.327 0.000 0.012
Na 2a 0.081 0.500 0.267
Na 2a 0.492 0.500 0.011
Na 2a 0.432 0.000 0.754
In 2a 0.283 0.500 0.146
In 2a 0.205 0.000 0.879
In 2a 0.450 0.000 0.143
In 2a 0.369 0.500 0.878
In 2a 0.117 0.000 0.141
In 2a 0.037 0.500 0.883
Ag 2a 0.261 0.000 0.710
Ag 2a 0.092 0.000 0.505
Ag 2a 0.266 0.000 0.516
Ag 2a 0.031 0.000 0.633
Ag 2a 0.180 0.500 0.602
Ag 2a 0.175 0.500 0.419
Hg 2a 0.449 0.000 0.535
Hg 2a 0.353 0.500 0.627
Hg 2a 0.239 0.000 0.320
Hg 2a 0.118 0.500 0.722
Hg 2a 0.004 0.500 0.396
Hg 2a 0.354 0.500 0.425
O 2a 0.389 0.500 0.088
O 2a 0.099 0.000 0.937
O 2a 0.310 0.000 0.821
O 2a 0.347 0.000 0.201
O 2a 0.054 0.500 0.086
O 2a 0.265 0.500 0.935
O 2a 0.476 0.500 0.826
O 2a 0.011 0.000 0.201
O 2a 0.225 0.000 0.087
O 2a 0.429 0.000 0.936
O 2a 0.142 0.500 0.828
O 2a 0.174 0.500 0.196
Na has 3 or 6 O at 2.23–2.55 Å; In has 6 O at 2.14–2.25 Å; Ag has 0 or 1 O at 2.37 Å; Hg has 0 to 3 O at 2.20–3.15 Å.
Volume 15.36 Å³/atom. Energy +1.5 meV/atom.

S117, with 24 atoms in the cell that was calculated:
P1; a 3.199, b 5.547, c 20.819, α 92.5, β 94.4, γ 90.0
Na 0.121 0.990 0.992
Na 0.489 0.780 0.729
Na 0.621 0.490 0.992
Na 0.989 0.279 0.728
In 0.554 0.134 0.858
In 0.185 0.344 0.121
In 0.054 0.634 0.858
In 0.685 0.845 0.121
Ag 0.815 0.196 0.382
Ag 0.315 0.746 0.383
Ag 0.868 0.902 0.491
Ag 0.263 0.039 0.277
Hg 0.366 0.413 0.484
Hg 0.424 0.093 0.603
Hg 0.765 0.532 0.283
Hg 0.925 0.596 0.606
O 0.081 0.310 0.912
O 0.656 0.169 0.062
O 0.211 0.020 0.172
O 0.025 0.958 0.800
O 0.581 0.810 0.912
O 0.156 0.668 0.063
O 0.711 0.520 0.173
O 0.525 0.458 0.800
Na has 3 or 6 O at 2.36–2.48 Å; In has 6 O at 2.13–2.21 Å; Ag has 0 or 1 O at 2.19 Å; Hg has 0 or 1 O at 2.28 Å.
Volume 15.33 Å³/atom. Energy +4.6 meV/atom.
By those neighbours, the Na polyhedra share corners and edges with one another and form sheets; the In polyhedra share edges with one another and form sheets; no two Ag share an anion; no two Hg share an anion. All the bonds between cations and anions together form isolated groups and sheets.

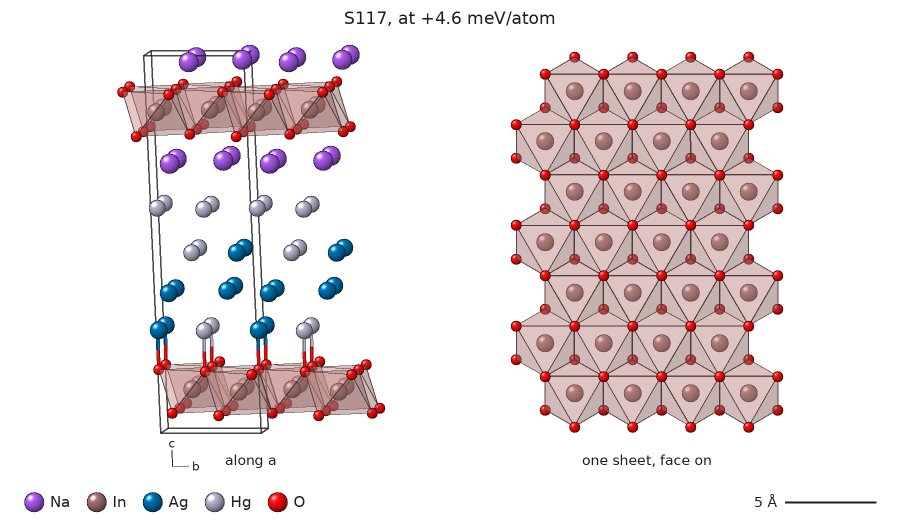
S117, at +4.6 meV/atom, seen along a (left) and as one sheet, face on (right), with its conventional cell outlined. Polyhedra are drawn round In, and the bonds of Na are left out.

S166, with 24 atoms in the cell that was calculated:
P1; a 3.197, b 5.544, c 20.760, α 90.0, β 90.0, γ 90.0
Na 0.851 0.002 0.006
Na 0.850 0.335 0.270
Na 0.352 0.502 0.006
Na 0.349 0.835 0.269
In 0.350 0.169 0.140
In 0.852 0.335 0.878
In 0.850 0.669 0.140
In 0.352 0.836 0.877
Ag 0.851 0.693 0.615
Ag 0.350 0.833 0.507
Ag 0.354 0.143 0.616
Ag 0.854 0.003 0.721
Hg 0.850 0.670 0.394
Hg 0.853 0.344 0.514
Hg 0.352 0.496 0.715
Hg 0.351 0.165 0.394
O 0.850 0.336 0.086
O 0.352 0.169 0.936
O 0.852 0.003 0.826
O 0.850 0.002 0.198
O 0.350 0.836 0.086
O 0.852 0.668 0.935
O 0.352 0.502 0.825
O 0.350 0.502 0.198
Na has 3 or 6 O at 2.36–2.48 Å; In has 6 O at 2.13–2.21 Å; Ag has 0 or 1 O at 2.19 Å; Hg has 0 or 1 O at 2.28 Å.
Volume 15.33 Å³/atom. Energy +5.2 meV/atom.
By those neighbours, the Na polyhedra share corners and edges with one another and form sheets; the In polyhedra share edges with one another and form sheets; no two Ag share an anion; no two Hg share an anion. All the bonds between cations and anions together form isolated groups and sheets.

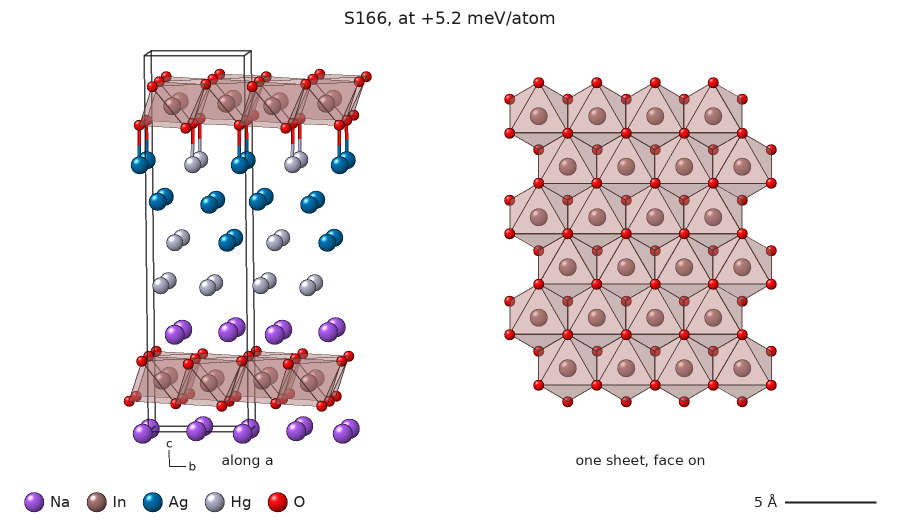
S166, at +5.2 meV/atom, seen along a (left) and as one sheet, face on (right), with its conventional cell outlined. Polyhedra are drawn round In, and the bonds of Na are left out.

S169, with 48 atoms in the cell that was calculated:
P1; a 3.200, b 5.546, c 41.541, α 88.7, β 87.8, γ 90.0
Na 0.023 0.053 0.497
Na 0.589 0.241 0.365
Na 0.523 0.553 0.497
Na 0.089 0.741 0.365
Na 0.773 0.971 0.997
Na 0.337 0.158 0.866
Na 0.273 0.471 0.997
Na 0.837 0.659 0.865
In 0.557 0.897 0.430
In 0.741 0.627 0.061
In 0.057 0.397 0.430
In 0.241 0.127 0.061
In 0.306 0.814 0.930
In 0.990 0.710 0.561
In 0.806 0.315 0.930
In 0.490 0.209 0.561
Ag 0.178 0.799 0.192
Ag 0.677 0.249 0.193
Ag 0.150 0.102 0.246
Ag 0.704 0.947 0.140
Ag 0.421 0.882 0.692
Ag 0.920 0.329 0.692
Ag 0.894 0.012 0.746
Ag 0.947 0.024 0.640
Hg 0.652 0.590 0.243
Hg 0.622 0.919 0.302
Hg 0.202 0.455 0.142
Hg 0.120 0.416 0.304
Hg 0.394 0.524 0.743
Hg 0.366 0.839 0.803
Hg 0.445 0.542 0.642
Hg 0.866 0.334 0.803
O 0.043 0.726 0.457
O 0.255 0.798 0.032
O 0.728 0.956 0.087
O 0.071 0.069 0.401
O 0.543 0.226 0.457
O 0.755 0.299 0.032
O 0.228 0.456 0.088
O 0.571 0.569 0.401
O 0.792 0.643 0.957
O 0.505 0.880 0.532
O 0.977 0.038 0.587
O 0.820 0.986 0.901
O 0.292 0.143 0.957
O 0.005 0.381 0.532
O 0.477 0.539 0.587
O 0.320 0.486 0.901
Na has 3 or 6 O at 2.36–2.48 Å; In has 6 O at 2.13–2.21 Å; Ag has 0 or 1 O at 2.19 Å; Hg has 0 or 1 O at 2.28 Å.
Volume 15.34 Å³/atom. Energy +5.2 meV/atom.
By those neighbours, the Na polyhedra share corners and edges with one another and form sheets; the In polyhedra share edges with one another and form sheets; no two Ag share an anion; no two Hg share an anion. All the bonds between cations and anions together form isolated groups and sheets.

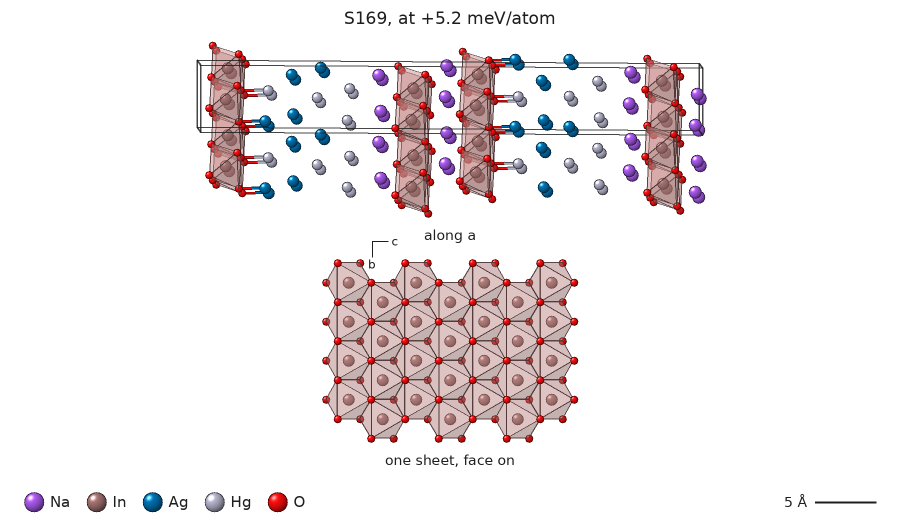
S169, at +5.2 meV/atom, seen along a (above) and as one sheet, face on (below), with its conventional cell outlined. Polyhedra are drawn round In, and the bonds of Na are left out.

S174, with 24 atoms in the cell that was calculated:
Pm; a 5.544, b 3.197, c 20.840, α 90.0, β 95.0, γ 90.0
Na 1a 0.006 0.000 0.018
Na 1a 0.252 0.000 0.755
Na 1b 0.506 0.500 0.018
Na 1b 0.752 0.500 0.755
In 1b 0.128 0.500 0.885
In 1b 0.882 0.500 0.147
In 1a 0.628 0.000 0.884
In 1a 0.381 0.000 0.147
Ag 1b 0.996 0.500 0.408
Ag 1a 0.101 0.000 0.304
Ag 1b 0.341 0.500 0.517
Ag 1a 0.446 0.000 0.409
Hg 1a 0.829 0.000 0.510
Hg 1b 0.047 0.500 0.631
Hg 1b 0.610 0.500 0.309
Hg 1a 0.542 0.000 0.630
O 1a 0.313 0.000 0.939
O 1a 0.695 0.000 0.089
O 1a 0.065 0.000 0.198
O 1a 0.942 0.000 0.826
O 1b 0.813 0.500 0.939
O 1b 0.196 0.500 0.089
O 1b 0.566 0.500 0.199
O 1b 0.442 0.500 0.826
Na has 3 or 6 O at 2.35–2.48 Å; In has 6 O at 2.13–2.21 Å; Ag has 0 or 1 O at 2.19 Å; Hg has 0 or 1 O at 2.28 Å.
Volume 15.33 Å³/atom. Energy +5.3 meV/atom.
By those neighbours, the Na polyhedra share corners and edges with one another and form sheets; the In polyhedra share edges with one another and form sheets; no two Ag share an anion; no two Hg share an anion. All the bonds between cations and anions together form isolated groups and sheets.

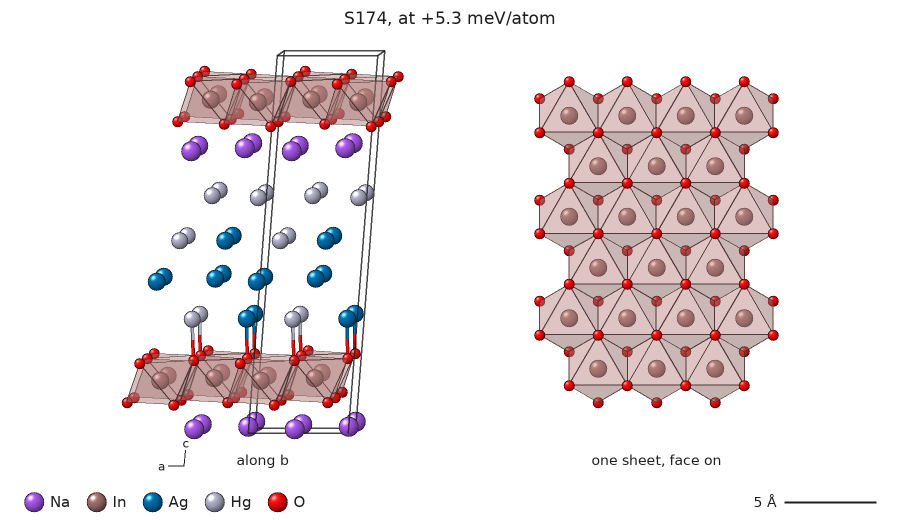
S174, at +5.3 meV/atom, seen along b (left) and as one sheet, face on (right), with its conventional cell outlined. Polyhedra are drawn round In, and the bonds of Na are left out.

S175, with 24 atoms in the cell that was calculated:
P1; a 3.202, b 5.549, c 20.828, α 84.8, β 90.0, γ 90.0
Na 0.421 0.958 0.506
Na 0.421 0.715 0.243
Na 0.920 0.458 0.506
Na 0.921 0.214 0.243
In 0.420 0.581 0.635
In 0.921 0.837 0.372
In 0.920 0.080 0.635
In 0.421 0.337 0.372
Ag 0.418 0.134 0.896
Ag 0.418 0.855 0.792
Ag 0.918 0.686 0.897
Ag 0.417 0.787 0.005
Hg 0.918 0.924 0.117
Hg 0.918 0.371 0.797
Hg 0.421 0.426 0.120
Hg 0.918 0.303 0.998
O 0.421 0.652 0.426
O 0.920 0.767 0.576
O 0.421 0.024 0.314
O 0.420 0.896 0.686
O 0.921 0.152 0.426
O 0.420 0.268 0.577
O 0.921 0.524 0.314
O 0.920 0.397 0.687
Na has 3 or 6 O at 2.36–2.48 Å; In has 6 O at 2.13–2.21 Å; Ag has 0 or 1 O at 2.19 Å; Hg has 0 or 1 O at 2.28 Å.
Volume 15.36 Å³/atom. Energy +5.3 meV/atom.
By those neighbours, the Na polyhedra share corners and edges with one another and form sheets; the In polyhedra share edges with one another and form sheets; no two Ag share an anion; no two Hg share an anion. All the bonds between cations and anions together form isolated groups and sheets.

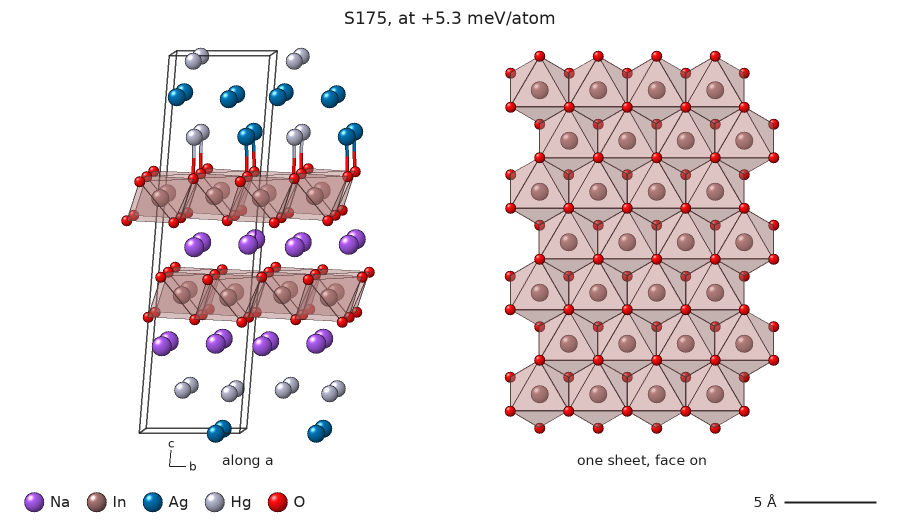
S175, at +5.3 meV/atom, seen along a (left) and as one sheet, face on (right), with its conventional cell outlined. Polyhedra are drawn round In, and the bonds of Na are left out.

S507, with 36 atoms in the cell that was calculated:
P1; a 3.205, b 3.205, c 62.106, α 91.5, β 90.0, γ 120.0
Na 0.825 0.602 0.834
Na 0.129 0.210 0.746
Na 0.392 0.695 0.501
Na 0.695 0.302 0.413
Na 0.939 0.801 0.168
Na 0.242 0.413 0.080
In 0.476 0.906 0.789
In 0.173 0.297 0.877
In 0.043 0.998 0.456
In 0.739 0.391 0.544
In 0.590 0.106 0.123
In 0.287 0.495 0.211
Ag 0.858 0.661 0.929
Ag 0.214 0.371 0.000
Ag 0.420 0.765 0.596
Ag 0.775 0.484 0.667
Ag 0.976 0.865 0.263
Ag 0.333 0.578 0.334
Hg 0.453 0.845 0.704
Hg 0.536 0.016 0.964
Hg 0.012 0.937 0.371
Hg 0.097 0.124 0.631
Hg 0.559 0.060 0.038
Hg 0.654 0.221 0.298
O 0.499 0.951 0.858
O 0.845 0.642 0.894
O 0.803 0.559 0.770
O 0.149 0.251 0.807
O 0.066 0.045 0.524
O 0.411 0.736 0.561
O 0.370 0.652 0.437
O 0.716 0.344 0.474
O 0.614 0.149 0.191
O 0.959 0.840 0.228
O 0.917 0.760 0.103
O 0.262 0.451 0.141
Na has 3 or 6 O at 2.36–2.49 Å; In has 6 O at 2.14–2.21 Å; Ag has 0 or 1 O at 2.17–2.18 Å.
Volume 15.34 Å³/atom. Energy +8.0 meV/atom.
By those neighbours, the Na polyhedra share corners and edges with one another and form sheets; the In polyhedra share edges with one another and form sheets; no two Ag share an anion; no two Hg share an anion. All the bonds between cations and anions together form isolated groups and sheets.

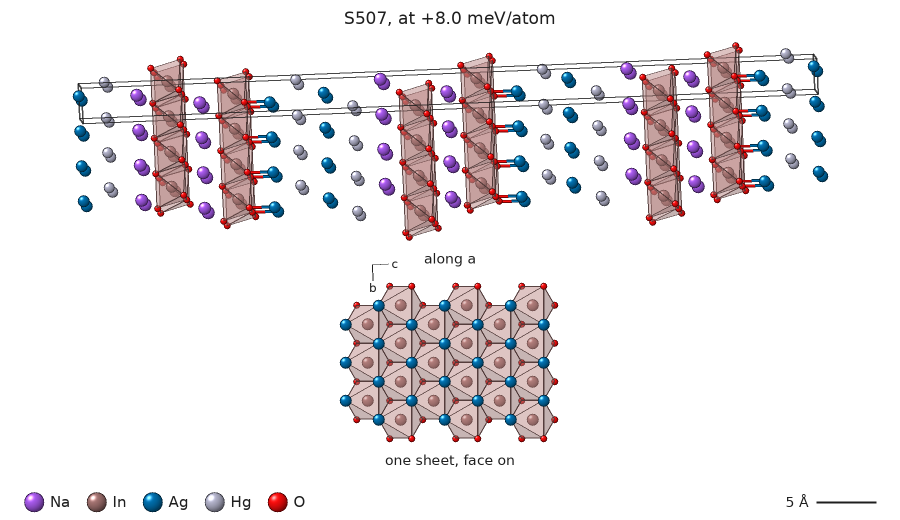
S507, at +8.0 meV/atom, seen along a (above) and as one sheet, face on (below), with its conventional cell outlined. Polyhedra are drawn round In, and the bonds of Na are left out.

The lowest state's formation energy from the elements is -1.170 eV per atom. It lies at +119.1 meV/atom against the lowest mixture of the competing phases that were tried. At 0 K in this potential, NaInAgHgO2 is unstable against decomposition into NaInO2, Ag5Hg3 and Ag5Hg8. In this potential, at 100 and 200 K NaInAgHgO2 is unstable, and would split into Ag5Hg3, Ag5Hg8 and NaInO2; at 300 K it is unstable, and would split into Ag5Hg8, Ag7Hg3 and NaInO2; at 450 K it is unstable, and would split into Ag7Hg3, Hg and NaInO2; at 600 K it is unstable, and would split into Ag3Hg, NaInO2 and Hg gas; at 750 and 900 K it is unstable, and would split into Ag, NaInO2 and Hg gas.
